# Raman spectrum: MgCu2Se3O8, polymorph S2

The nominal charges in MgCu2Se3O8 are Mg +2, Cu +1, Se +4 and O -2.

## The Raman tensors

A vibration scatters light if it changes the polarisability. The modes are from r²SCAN+rVV10. Third-order perturbation theory in r²SCAN, in our DFT code, gives how a shift of each atom changes the cell's polarisability. It also gives an estimate of its own error.

It returned these slopes of the polarisability in Å², for a shift of each atom along each axis, and 0.0285 Å² as its estimate of any one's error. They were then made to sum to zero over the atoms, and averaged over the symmetry.

| Atom | Shift | xx | yy | zz | yz | xz | xy |
| --- | --- | --- | --- | --- | --- | --- | --- |
| O1 | x | 11.7139 | 5.0600 | 2.9056 | 0.5262 | -0.3336 | -1.5697 |
| O1 | y | -9.1398 | -13.8242 | -4.7998 | -1.8794 | -0.7840 | -1.4651 |
| O1 | z | -2.6295 | -4.5194 | -1.7935 | -1.8845 | 1.3527 | -0.4927 |
| O2 | x | -14.4241 | -10.7765 | -2.6457 | 0.9420 | -0.6586 | 1.6676 |
| O2 | y | -2.5703 | -4.2159 | -3.9321 | -0.3019 | 0.4857 | -4.9813 |
| O2 | z | -2.4602 | -1.6225 | 0.6321 | 0.8962 | -2.7385 | 0.6851 |
| O3 | x | 14.4241 | 10.7765 | 2.6457 | -0.9420 | 0.6586 | -1.6676 |
| O3 | y | 2.5703 | 4.2159 | 3.9321 | 0.3019 | -0.4857 | 4.9813 |
| O3 | z | 2.4602 | 1.6225 | -0.6321 | -0.8962 | 2.7385 | -0.6851 |
| O4 | x | -11.7139 | -5.0600 | -2.9056 | -0.5262 | 0.3336 | 1.5697 |
| O4 | y | 9.1398 | 13.8242 | 4.7998 | 1.8794 | 0.7840 | 1.4651 |
| O4 | z | 2.6295 | 4.5194 | 1.7935 | 1.8845 | -1.3527 | 0.4927 |
| O5 | x | 6.7662 | 6.5669 | 7.3412 | 0.6659 | -1.1507 | -1.8679 |
| O5 | y | -3.0352 | -8.0777 | -6.3034 | -3.1979 | -0.5249 | 1.6259 |
| O5 | z | -3.1681 | -4.2057 | -7.7239 | -2.8366 | 0.7196 | 0.4172 |
| O6 | x | -1.2773 | 1.8075 | 0.9897 | -0.7183 | -1.6675 | 1.6330 |
| O6 | y | 7.7295 | 11.6148 | 7.3025 | -2.1271 | 0.4352 | 1.4328 |
| O6 | z | -5.8775 | -4.4638 | -6.7844 | 2.2213 | -0.1749 | -0.0989 |
| O7 | x | 4.6881 | 5.4512 | 15.1411 | -1.1136 | 1.8203 | 2.5287 |
| O7 | y | 4.3713 | 11.1714 | 14.0575 | 1.4471 | 0.4055 | 1.7566 |
| O7 | z | 1.2669 | 1.7696 | 5.7916 | 3.1885 | 0.7672 | 0.6718 |
| O8 | x | -8.0575 | -8.5985 | -6.8528 | 0.2950 | 0.7540 | 4.3001 |
| O8 | y | 6.6071 | 18.4151 | 7.8472 | -2.5461 | 0.2242 | -6.5973 |
| O8 | z | -1.2788 | -1.9416 | -1.6461 | 1.9527 | -1.8474 | 0.8023 |
| O9 | x | 8.0575 | 8.5985 | 6.8528 | -0.2950 | -0.7540 | -4.3001 |
| O9 | y | -6.6071 | -18.4151 | -7.8472 | 2.5461 | -0.2242 | 6.5973 |
| O9 | z | 1.2788 | 1.9416 | 1.6461 | -1.9527 | 1.8474 | -0.8023 |
| O10 | x | -4.6881 | -5.4512 | -15.1411 | 1.1136 | -1.8203 | -2.5287 |
| O10 | y | -4.3713 | -11.1714 | -14.0575 | -1.4471 | -0.4055 | -1.7566 |
| O10 | z | -1.2669 | -1.7696 | -5.7916 | -3.1885 | -0.7672 | -0.6718 |
| O11 | x | 1.2773 | -1.8075 | -0.9897 | 0.7183 | 1.6675 | -1.6330 |
| O11 | y | -7.7295 | -11.6148 | -7.3025 | 2.1271 | -0.4352 | -1.4328 |
| O11 | z | 5.8775 | 4.4638 | 6.7844 | -2.2213 | 0.1749 | 0.0989 |
| O12 | x | -6.7662 | -6.5669 | -7.3412 | -0.6659 | 1.1507 | 1.8679 |
| O12 | y | 3.0352 | 8.0777 | 6.3034 | 3.1979 | 0.5249 | -1.6259 |
| O12 | z | 3.1681 | 4.2057 | 7.7239 | 2.8366 | -0.7196 | -0.4172 |
| O13 | x | 3.1753 | 3.3458 | 2.8210 | -0.7262 | -1.7762 | 2.7182 |
| O13 | y | 4.9676 | 14.6750 | 9.3482 | -2.1553 | -0.7530 | 1.4203 |
| O13 | z | -3.1885 | -5.3242 | -9.5592 | 5.0226 | 2.3016 | -1.8368 |
| O14 | x | -4.2552 | -5.1182 | -11.3246 | -2.0287 | 1.7215 | 2.7432 |
| O14 | y | 3.3473 | 10.9222 | 8.9037 | 3.2038 | -0.2632 | -1.7425 |
| O14 | z | 3.4278 | 8.2004 | 34.8287 | 4.6537 | -2.1786 | 0.8054 |
| O15 | x | 4.4981 | 6.5682 | 14.3052 | -3.4887 | 3.6607 | -4.1839 |
| O15 | y | -3.5557 | -12.3223 | -22.4278 | 4.1072 | -1.5409 | 3.1970 |
| O15 | z | 2.3658 | 5.0215 | 15.1911 | -5.3094 | 4.0710 | -0.9465 |
| O16 | x | -3.4627 | -2.2677 | -1.6935 | -1.3930 | -0.2313 | -2.4473 |
| O16 | y | -7.7468 | -20.6916 | -8.0438 | -3.7240 | 1.5745 | 1.0022 |
| O16 | z | -3.7368 | -7.4565 | -5.3450 | -3.3763 | -0.7068 | -0.2624 |
| O17 | x | -3.6664 | -2.5644 | -1.4142 | 0.9049 | 1.4184 | -2.0765 |
| O17 | y | -5.6853 | -10.0791 | -5.4343 | 1.2703 | 0.8848 | -3.7998 |
| O17 | z | 3.7125 | 2.5231 | 2.3106 | -1.2639 | -1.2081 | 0.7265 |
| O18 | x | 11.6290 | 5.9027 | 6.0728 | 1.2236 | 2.9412 | 3.2853 |
| O18 | y | 4.1409 | 5.9402 | 3.3696 | 1.7397 | 0.9602 | 4.9172 |
| O18 | z | 5.3759 | 3.2592 | 4.4646 | 1.9183 | 2.3125 | 1.1376 |
| O19 | x | 4.3918 | 7.3852 | 10.4866 | 0.3311 | -0.6689 | 2.7969 |
| O19 | y | 2.4679 | 17.6935 | 10.2928 | -0.7243 | 0.1044 | 2.9599 |
| O19 | z | -2.1715 | -0.1080 | -4.4799 | 2.1292 | 0.9348 | -0.3053 |
| O20 | x | 1.2662 | 0.1907 | 1.2647 | 0.8068 | -1.8334 | -1.2854 |
| O20 | y | -5.5809 | -13.4502 | -7.6791 | -3.4267 | 0.5731 | -1.4410 |
| O20 | z | -4.7164 | -4.8527 | -3.0284 | -3.5172 | 1.6674 | 0.1644 |
| O21 | x | -4.4981 | -6.5682 | -14.3052 | 3.4887 | -3.6607 | 4.1839 |
| O21 | y | 3.5557 | 12.3223 | 22.4278 | -4.1072 | 1.5409 | -3.1970 |
| O21 | z | -2.3658 | -5.0215 | -15.1911 | 5.3094 | -4.0710 | 0.9465 |
| O22 | x | 3.4627 | 2.2677 | 1.6935 | 1.3930 | 0.2313 | 2.4473 |
| O22 | y | 7.7468 | 20.6916 | 8.0438 | 3.7240 | -1.5745 | -1.0022 |
| O22 | z | 3.7368 | 7.4565 | 5.3450 | 3.3763 | 0.7068 | 0.2624 |
| O23 | x | -3.1753 | -3.3458 | -2.8210 | 0.7262 | 1.7762 | -2.7182 |
| O23 | y | -4.9676 | -14.6750 | -9.3482 | 2.1553 | 0.7530 | -1.4203 |
| O23 | z | 3.1885 | 5.3242 | 9.5592 | -5.0226 | -2.3016 | 1.8368 |
| O24 | x | 4.2552 | 5.1182 | 11.3246 | 2.0287 | -1.7215 | -2.7432 |
| O24 | y | -3.3473 | -10.9222 | -8.9037 | -3.2038 | 0.2632 | 1.7425 |
| O24 | z | -3.4278 | -8.2004 | -34.8287 | -4.6537 | 2.1786 | -0.8054 |
| O25 | x | 5.4317 | 6.3569 | 7.3065 | 0.0147 | 0.0656 | -1.1209 |
| O25 | y | -1.3908 | -3.9639 | -3.2647 | -0.3169 | -0.0029 | 1.6757 |
| O25 | z | -2.4261 | -1.1826 | -12.4657 | 4.0290 | 0.2550 | -0.2590 |
| O26 | x | -7.2935 | -6.0432 | -7.4634 | 0.0749 | 0.8866 | -1.3116 |
| O26 | y | -3.0160 | -4.5825 | -2.2278 | -0.4556 | 0.8802 | -1.1315 |
| O26 | z | 0.4778 | 0.7845 | 0.4982 | 0.1662 | -4.5284 | -1.0390 |
| O27 | x | 7.2935 | 6.0432 | 7.4634 | -0.0749 | -0.8866 | 1.3116 |
| O27 | y | 3.0160 | 4.5825 | 2.2278 | 0.4556 | -0.8802 | 1.1315 |
| O27 | z | -0.4778 | -0.7845 | -0.4982 | -0.1662 | 4.5284 | 1.0390 |
| O28 | x | -5.4317 | -6.3569 | -7.3065 | -0.0147 | -0.0656 | 1.1209 |
| O28 | y | 1.3908 | 3.9639 | 3.2647 | 0.3169 | 0.0029 | -1.6757 |
| O28 | z | 2.4261 | 1.1826 | 12.4657 | -4.0290 | -0.2550 | 0.2590 |
| O29 | x | -11.6290 | -5.9027 | -6.0728 | -1.2236 | -2.9412 | -3.2853 |
| O29 | y | -4.1409 | -5.9402 | -3.3696 | -1.7397 | -0.9602 | -4.9172 |
| O29 | z | -5.3759 | -3.2592 | -4.4646 | -1.9183 | -2.3125 | -1.1376 |
| O30 | x | 3.6664 | 2.5644 | 1.4142 | -0.9049 | -1.4184 | 2.0765 |
| O30 | y | 5.6853 | 10.0791 | 5.4343 | -1.2703 | -0.8848 | 3.7998 |
| O30 | z | -3.7125 | -2.5231 | -2.3106 | 1.2639 | 1.2081 | -0.7265 |
| O31 | x | -1.2662 | -0.1907 | -1.2647 | -0.8068 | 1.8334 | 1.2854 |
| O31 | y | 5.5809 | 13.4502 | 7.6791 | 3.4267 | -0.5731 | 1.4410 |
| O31 | z | 4.7164 | 4.8527 | 3.0284 | 3.5172 | -1.6674 | -0.1644 |
| O32 | x | -4.3918 | -7.3852 | -10.4866 | -0.3311 | 0.6689 | -2.7969 |
| O32 | y | -2.4679 | -17.6935 | -10.2928 | 0.7243 | -0.1044 | -2.9599 |
| O32 | z | 2.1715 | 0.1080 | 4.4799 | -2.1292 | -0.9348 | 0.3053 |
| Mg1 | x | 0.0000 | 0.0000 | 0.0000 | 0.0000 | 0.0000 | 0.0000 |
| Mg1 | y | 0.0000 | 0.0000 | 0.0000 | 0.0000 | 0.0000 | 0.0000 |
| Mg1 | z | 0.0000 | 0.0000 | 0.0000 | 0.0000 | 0.0000 | 0.0000 |
| Mg2 | x | 0.0000 | 0.0000 | 0.0000 | 0.0000 | 0.0000 | 0.0000 |
| Mg2 | y | 0.0000 | 0.0000 | 0.0000 | 0.0000 | 0.0000 | 0.0000 |
| Mg2 | z | 0.0000 | 0.0000 | 0.0000 | 0.0000 | 0.0000 | 0.0000 |
| Mg3 | x | 0.0000 | 0.0000 | 0.0000 | 0.0000 | 0.0000 | 0.0000 |
| Mg3 | y | 0.0000 | 0.0000 | 0.0000 | 0.0000 | 0.0000 | 0.0000 |
| Mg3 | z | 0.0000 | 0.0000 | 0.0000 | 0.0000 | 0.0000 | 0.0000 |
| Mg4 | x | 0.0000 | 0.0000 | 0.0000 | 0.0000 | 0.0000 | 0.0000 |
| Mg4 | y | 0.0000 | 0.0000 | 0.0000 | 0.0000 | 0.0000 | 0.0000 |
| Mg4 | z | 0.0000 | 0.0000 | 0.0000 | 0.0000 | 0.0000 | 0.0000 |
| Cu1 | x | -0.0242 | 0.4084 | 1.4299 | -0.9510 | -0.6357 | -0.0188 |
| Cu1 | y | 0.2658 | -1.1747 | -3.5873 | 0.5484 | -0.7866 | 0.2624 |
| Cu1 | z | -1.5391 | 1.9548 | 11.6174 | -1.6840 | 0.6875 | -0.6967 |
| Cu2 | x | 0.0242 | -0.4084 | -1.4299 | 0.9510 | 0.6357 | 0.0188 |
| Cu2 | y | -0.2658 | 1.1747 | 3.5873 | -0.5484 | 0.7866 | -0.2624 |
| Cu2 | z | 1.5391 | -1.9548 | -11.6174 | 1.6840 | -0.6875 | 0.6967 |
| Cu3 | x | 0.0306 | -1.2954 | 3.1171 | 0.9905 | 0.7280 | 1.3558 |
| Cu3 | y | 2.3819 | 1.9075 | 3.2692 | 0.9632 | 0.3304 | -0.1571 |
| Cu3 | z | -1.5222 | -2.6717 | -13.6675 | -0.0085 | -1.0542 | -1.1992 |
| Cu4 | x | -4.5615 | -2.0868 | -0.6220 | 0.5368 | -1.2274 | 0.2033 |
| Cu4 | y | 3.0873 | 1.4769 | 0.2712 | -0.0752 | 1.0901 | -1.2558 |
| Cu4 | z | -2.8353 | 2.2207 | 7.5406 | -2.1013 | -0.1726 | 0.7800 |
| Cu5 | x | -0.0306 | 1.2954 | -3.1171 | -0.9905 | -0.7280 | -1.3558 |
| Cu5 | y | -2.3819 | -1.9075 | -3.2692 | -0.9632 | -0.3304 | 0.1571 |
| Cu5 | z | 1.5222 | 2.6717 | 13.6675 | 0.0085 | 1.0542 | 1.1992 |
| Cu6 | x | 4.5615 | 2.0868 | 0.6220 | -0.5368 | 1.2274 | -0.2033 |
| Cu6 | y | -3.0873 | -1.4769 | -0.2712 | 0.0752 | -1.0901 | 1.2558 |
| Cu6 | z | 2.8353 | -2.2207 | -7.5406 | 2.1013 | 0.1726 | -0.7800 |
| Cu7 | x | -1.5129 | 0.3453 | 0.2129 | -0.8197 | 0.7530 | -0.2261 |
| Cu7 | y | 0.6894 | 4.4270 | -0.1289 | -1.6985 | -0.1045 | -3.4309 |
| Cu7 | z | -0.4636 | 1.7545 | 14.7049 | -2.6707 | -0.5327 | -0.3449 |
| Cu8 | x | 1.5129 | -0.3453 | -0.2129 | 0.8197 | -0.7530 | 0.2261 |
| Cu8 | y | -0.6894 | -4.4270 | 0.1289 | 1.6985 | 0.1045 | 3.4309 |
| Cu8 | z | 0.4636 | -1.7545 | -14.7049 | 2.6707 | 0.5327 | 0.3449 |
| Se1 | x | -18.4259 | -17.0096 | -16.6501 | -1.9449 | 3.1223 | 2.2362 |
| Se1 | y | -4.7180 | -9.0094 | -2.0897 | -4.5875 | 1.5883 | -4.4885 |
| Se1 | z | -2.5050 | -9.2102 | 9.1584 | -0.1469 | -7.4277 | -1.2021 |
| Se2 | x | 14.3007 | 15.0034 | 14.7818 | 1.3564 | 0.9159 | 2.4218 |
| Se2 | y | 3.8898 | 10.3849 | 5.0355 | -2.1909 | -0.1120 | 6.0579 |
| Se2 | z | -3.7210 | -5.5274 | 0.0347 | -0.1483 | 5.5573 | 0.2110 |
| Se3 | x | -11.7647 | -17.0827 | -18.8635 | -4.7038 | 1.7971 | -0.9065 |
| Se3 | y | -0.1031 | -2.2862 | 3.9796 | 3.9839 | -0.7026 | -6.0390 |
| Se3 | z | 4.3215 | 6.5696 | 6.8410 | 1.2165 | -4.3292 | -0.8924 |
| Se4 | x | 13.1374 | 17.8728 | 29.4140 | -5.6609 | 3.5400 | -1.9206 |
| Se4 | y | -1.0013 | -3.8669 | -8.6173 | 4.3472 | -1.4112 | 7.5797 |
| Se4 | z | 2.3050 | 2.8048 | -24.5114 | 3.7501 | 3.6370 | -1.2109 |
| Se5 | x | 11.7647 | 17.0827 | 18.8635 | 4.7038 | -1.7971 | 0.9065 |
| Se5 | y | 0.1031 | 2.2862 | -3.9796 | -3.9839 | 0.7026 | 6.0390 |
| Se5 | z | -4.3215 | -6.5696 | -6.8410 | -1.2165 | 4.3292 | 0.8924 |
| Se6 | x | -14.3007 | -15.0034 | -14.7818 | -1.3564 | -0.9159 | -2.4218 |
| Se6 | y | -3.8898 | -10.3849 | -5.0355 | 2.1909 | 0.1120 | -6.0579 |
| Se6 | z | 3.7210 | 5.5274 | -0.0347 | 0.1483 | -5.5573 | -0.2110 |
| Se7 | x | 18.4259 | 17.0096 | 16.6501 | 1.9449 | -3.1223 | -2.2362 |
| Se7 | y | 4.7180 | 9.0094 | 2.0897 | 4.5875 | -1.5883 | 4.4885 |
| Se7 | z | 2.5050 | 9.2102 | -9.1584 | 0.1469 | 7.4277 | 1.2021 |
| Se8 | x | -13.1374 | -17.8728 | -29.4140 | 5.6609 | -3.5400 | 1.9206 |
| Se8 | y | 1.0013 | 3.8669 | 8.6173 | -4.3472 | 1.4112 | -7.5797 |
| Se8 | z | -2.3050 | -2.8048 | 24.5114 | -3.7501 | -3.6370 | 1.2109 |
| Se9 | x | -12.0339 | -6.4381 | -4.8519 | -0.4556 | -2.3287 | -9.4594 |
| Se9 | y | -20.1315 | -31.4927 | -12.0873 | -2.6002 | -1.0594 | -9.2866 |
| Se9 | z | -6.4474 | -5.7956 | -3.4092 | -6.7111 | -4.3965 | -1.1429 |
| Se10 | x | -18.6851 | -8.9535 | -0.2836 | 1.5763 | -1.4319 | -1.8733 |
| Se10 | y | -13.0157 | -30.0735 | -11.6938 | -0.8402 | 1.0994 | -5.2106 |
| Se10 | z | -1.4479 | 0.2644 | 1.8983 | -8.1883 | -0.8275 | 0.7291 |
| Se11 | x | 18.6851 | 8.9535 | 0.2836 | -1.5763 | 1.4319 | 1.8733 |
| Se11 | y | 13.0157 | 30.0735 | 11.6938 | 0.8402 | -1.0994 | 5.2106 |
| Se11 | z | 1.4479 | -0.2644 | -1.8983 | 8.1883 | 0.8275 | -0.7291 |
| Se12 | x | 12.0339 | 6.4381 | 4.8519 | 0.4556 | 2.3287 | 9.4594 |
| Se12 | y | 20.1315 | 31.4927 | 12.0873 | 2.6002 | 1.0594 | 9.2866 |
| Se12 | z | 6.4474 | 5.7956 | 3.4092 | 6.7111 | 4.3965 | 1.1429 |

Summing over the atoms with a mode's eigenvector, over the roots of the masses, gives its Raman tensor, in Å²/√amu. A degenerate mode has one for each partner.

| cm⁻¹ | Symmetry | xx | yy | zz | yz | xz | xy |
| --- | --- | --- | --- | --- | --- | --- | --- |
| 48.6 | Ag | -0.139 | -0.203 | -0.529 | 0.248 | -0.235 | -0.159 |
| 55.6 | Ag | -0.244 | 0.053 | -0.070 | -0.032 | -0.092 | -0.116 |
| 62.4 | Ag | -0.013 | -0.231 | -0.178 | 0.226 | 0.126 | -0.076 |
| 65.6 | Ag | -0.793 | 0.147 | 1.143 | -0.169 | -0.134 | 0.435 |
| 67.5 | Ag | -0.812 | -0.282 | 1.067 | -0.542 | 0.054 | -0.114 |
| 70.8 | Ag | 0.484 | 0.201 | 0.896 | 0.447 | -0.113 | 0.231 |
| 77.7 | Ag | 0.061 | 0.067 | -1.828 | 0.322 | 0.048 | 0.040 |
| 83.3 | Ag | 0.356 | 0.620 | 1.177 | -0.066 | 0.114 | 0.015 |
| 83.6 | Ag | 0.154 | 0.032 | 0.685 | -0.124 | 0.286 | 0.155 |
| 85.6 | Ag | -0.602 | 0.136 | -1.004 | 0.128 | 0.052 | 0.010 |
| 98.0 | Ag | 0.268 | -0.051 | 0.300 | -0.215 | -0.315 | -0.246 |
| 100.2 | Ag | 0.638 | 0.374 | 0.772 | -0.298 | -0.007 | 0.482 |
| 104.8 | Ag | 0.133 | -0.281 | -0.492 | 0.235 | 0.059 | 0.202 |
| 108.2 | Ag | -0.312 | 0.245 | -0.182 | -0.258 | 0.112 | -0.334 |
| 113.0 | Ag | -0.478 | 0.275 | 1.848 | 0.219 | -0.144 | 0.083 |
| 118.6 | Ag | -0.781 | 0.150 | 0.118 | -0.422 | -0.089 | 0.076 |
| 124.6 | Ag | 0.298 | 0.452 | -0.317 | 0.270 | 0.301 | -0.072 |
| 127.9 | Ag | -0.233 | 0.483 | 1.181 | -0.443 | 0.067 | 0.218 |
| 136.3 | Ag | 0.138 | 0.403 | 1.084 | -0.254 | 0.118 | 0.052 |
| 140.3 | Ag | 0.117 | 0.198 | -1.550 | 0.029 | 0.022 | 0.289 |
| 142.8 | Ag | 0.201 | 0.033 | -2.010 | 0.120 | -0.327 | 0.422 |
| 146.7 | Ag | -0.056 | -0.077 | 0.129 | 0.142 | 0.045 | 0.035 |
| 147.6 | Ag | 0.191 | 0.290 | -0.287 | 0.113 | -0.278 | 0.149 |
| 153.1 | Ag | -0.005 | -0.253 | -1.294 | 0.309 | -0.062 | 0.198 |
| 159.5 | Ag | 0.135 | 0.223 | 0.070 | 0.190 | 0.101 | 0.201 |
| 162.2 | Ag | -0.162 | -0.104 | 1.461 | -0.043 | -0.139 | -0.004 |
| 170.3 | Ag | -0.327 | -0.234 | 2.779 | -0.432 | 0.164 | -0.385 |
| 178.4 | Ag | -0.804 | -0.985 | -0.877 | 0.295 | -0.156 | -0.153 |
| 182.3 | Ag | -0.152 | -0.147 | -2.194 | 0.022 | 0.351 | 0.252 |
| 185.6 | Ag | 0.300 | -0.195 | 2.967 | -0.622 | 0.217 | 0.376 |
| 192.5 | Ag | 0.466 | 1.444 | 0.539 | -0.507 | 0.014 | -0.156 |
| 196.6 | Ag | 0.570 | 1.561 | 3.696 | 0.108 | 0.090 | 0.165 |
| 205.2 | Ag | 0.122 | -0.004 | 0.901 | -0.266 | 0.158 | -0.491 |
| 209.2 | Ag | 0.344 | 0.066 | 1.209 | 0.122 | 0.026 | 0.108 |
| 235.8 | Ag | -0.097 | -0.486 | 5.216 | -0.381 | 0.619 | 0.717 |
| 244.6 | Ag | -0.634 | -0.876 | 2.851 | -0.143 | -0.206 | 0.085 |
| 253.6 | Ag | -0.333 | -0.760 | -2.396 | -0.862 | 0.949 | -0.592 |
| 259.3 | Ag | -1.332 | -1.842 | 0.660 | -0.213 | -0.529 | -0.541 |
| 264.5 | Ag | 0.056 | -0.218 | -0.868 | 1.672 | 0.488 | 0.260 |
| 279.6 | Ag | 0.429 | 1.024 | 3.281 | 0.582 | -0.707 | -0.566 |
| 285.1 | Ag | 0.802 | 0.689 | -0.221 | -0.597 | 0.204 | 0.230 |
| 290.2 | Ag | -0.778 | 0.415 | -0.228 | 0.224 | 0.798 | 0.294 |
| 293.6 | Ag | 0.480 | -0.066 | 2.094 | -0.497 | -0.289 | 0.448 |
| 310.1 | Ag | -0.388 | -0.706 | 1.325 | 0.107 | -0.432 | -0.453 |
| 320.4 | Ag | -0.203 | 0.432 | -1.135 | -0.372 | 0.299 | -0.074 |
| 323.6 | Ag | -0.238 | -0.895 | 1.595 | -0.248 | 0.159 | 0.479 |
| 332.4 | Ag | 0.199 | -0.790 | -0.467 | -0.347 | -0.168 | -0.020 |
| 338.7 | Ag | 0.353 | 1.509 | 2.875 | 0.888 | -0.415 | 0.578 |
| 352.3 | Ag | -0.357 | 0.310 | 0.793 | -0.132 | -0.930 | 0.420 |
| 367.4 | Ag | -0.138 | -1.027 | -1.426 | 0.210 | -0.129 | 0.129 |
| 396.4 | Ag | -0.896 | 0.706 | -0.429 | 0.785 | 0.826 | -1.029 |
| 422.2 | Ag | -0.792 | 2.155 | -0.046 | 0.768 | -0.820 | 0.178 |
| 446.7 | Ag | -0.692 | -3.456 | -1.663 | 0.378 | -0.917 | 0.964 |
| 457.5 | Ag | 0.425 | 2.513 | 1.693 | -0.102 | -0.261 | 0.514 |
| 467.9 | Ag | -3.315 | -2.150 | -4.377 | 0.793 | -0.142 | 0.286 |
| 472.4 | Ag | 1.423 | 0.359 | 1.019 | 0.170 | -0.708 | -0.459 |
| 488.3 | Ag | -1.256 | 0.387 | -1.564 | -0.304 | -0.407 | -0.095 |
| 508.1 | Ag | -0.028 | -0.730 | -0.342 | -0.092 | -0.026 | -0.717 |
| 520.2 | Ag | 0.126 | 2.556 | 0.675 | -1.069 | -0.575 | -1.638 |
| 535.2 | Ag | 0.338 | 1.466 | -1.667 | -0.046 | 0.950 | 0.086 |
| 547.9 | Ag | -4.070 | -4.129 | -4.253 | -0.267 | 0.779 | -0.989 |
| 562.9 | Ag | -0.306 | -4.093 | -1.513 | 0.026 | -0.283 | -2.804 |
| 574.3 | Ag | -1.128 | -1.998 | -0.062 | -0.041 | -1.524 | 0.183 |
| 587.8 | Ag | -0.955 | -2.212 | -2.434 | 0.397 | 1.080 | -0.824 |
| 682.8 | Ag | -1.588 | -0.589 | 0.670 | -0.652 | -0.848 | 0.905 |
| 692.6 | Ag | -1.215 | -0.085 | 0.268 | 1.189 | 0.233 | -1.055 |
| 717.7 | Ag | -2.377 | -1.678 | -2.608 | 1.564 | -0.677 | 0.735 |
| 726.8 | Ag | -0.814 | -0.766 | -0.697 | 0.191 | -1.243 | -2.723 |
| 736.4 | Ag | 3.170 | 4.070 | 0.282 | -1.023 | -0.204 | -0.179 |
| 749.3 | Ag | 2.714 | -0.531 | 0.763 | -0.090 | 0.753 | 0.582 |
| 768.7 | Ag | -6.114 | -7.916 | -3.949 | -0.624 | 0.352 | -0.011 |
| 800.2 | Ag | -7.334 | -6.943 | -3.336 | -0.150 | -0.605 | -0.833 |
| 819.8 | Ag | -1.291 | -4.747 | -6.463 | 2.645 | -0.930 | 2.883 |
| 825.6 | Ag | -3.947 | -9.817 | -12.879 | -0.962 | 0.445 | -0.036 |
| 862.5 | Ag | -1.469 | -1.916 | 3.140 | -3.507 | 0.752 | 0.614 |
| 870.8 | Ag | 1.032 | 4.014 | -2.847 | -0.887 | -0.777 | 1.355 |
| 905.6 | Ag | 3.706 | 7.685 | 8.853 | 0.689 | 0.640 | 1.046 |
| 916.6 | Ag | -5.449 | -8.601 | -9.110 | -1.287 | 0.314 | 0.210 |

## The lines of a powder

A powder sees only a tensor's mean a and its anisotropy γ, summed in squares over any partners. The activity, here for each primitive cell, is 45a² + 7γ², and the depolarisation ratio is 3γ²/(45a² + 4γ²), which is 0.75 unless the mode keeps the whole symmetry. For the strongest line, at 826 cm⁻¹ (Ag), a² = 78.8711 and γ² = 65.1815 Å⁴/amu, so 45a² + 7γ² = 4005.47. A line's area is the activity times (ν₀ − ν)⁴ (n + 1)/ν, where ν₀ is the laser's 18,797 cm⁻¹ and n is the mode's occupation, here 0.019 at 300 K. As the share of the light that is sent straight back, this line's is 399 × 10⁻⁹ per cm and steradian.

| cm⁻¹ | Symmetry | a² | γ² | Activity (Å⁴/amu) | Depolarisation | Area (strongest = 100) | Kinetic energy and motion |
| --- | --- | --- | --- | --- | --- | --- | --- |
| 48.6 | Ag | 0.0842 | 0.558 | 7.69 | 0.28 | 18.2 | Cu 54%, Se 23%, O 23% |
| 55.6 | Ag | 0.0075 | 0.135 | 1.29 | 0.46 | 2.4 | Cu 56%, Se 22%, O 21% |
| 62.4 | Ag | 0.0198 | 0.257 | 2.69 | 0.40 | 4.0 | Cu 46%, Se 33%, O 21% |
| 65.6 | Ag | 0.0275 | 3.52 | 25.9 | 0.69 | 34.8 | Cu 81% |
| 67.5 | Ag | 0.0001 | 3.74 | 26.2 | 0.75 | 33.5 | Cu 66%, Se 21% |
| 70.8 | Ag | 0.278 | 1.17 | 20.7 | 0.20 | 24.1 | Se 48%, O 28%, Cu 25%; shifts Se₂O₅ groups |
| 77.7 | Ag | 0.321 | 3.90 | 41.8 | 0.39 | 41.1 | Cu 61%, Se 25% |
| 83.3 | Ag | 0.515 | 0.580 | 27.3 | 0.07 | 23.6 | Se 54%, O 31%, Cu 15%; shifts Se₂O₅ groups |
| 83.6 | Ag | 0.0844 | 0.726 | 8.88 | 0.33 | 7.6 | Se 46%, Cu 31%, O 23% |
| 85.6 | Ag | 0.240 | 1.06 | 18.2 | 0.21 | 15.0 | Cu 62%, Se 22%, O 16% |
| 98.0 | Ag | 0.0297 | 0.731 | 6.45 | 0.51 | 4.2 | Cu 46%, Se 34%, O 20% |
| 100.2 | Ag | 0.354 | 1.09 | 23.5 | 0.16 | 14.6 | Cu 47%, Se 28%, O 25% |
| 104.8 | Ag | 0.0456 | 0.601 | 6.26 | 0.40 | 3.6 | Se 42%, O 31%, Cu 28% |
| 108.2 | Ag | 0.0069 | 0.827 | 6.10 | 0.69 | 3.3 | Se 53%, O 33% |
| 113.0 | Ag | 0.301 | 4.45 | 44.7 | 0.43 | 22.4 | Se 38%, O 36%, Cu 26% |
| 118.6 | Ag | 0.0293 | 1.41 | 11.2 | 0.61 | 5.1 | Se 55%, O 34% |
| 124.6 | Ag | 0.0208 | 1.00 | 7.96 | 0.61 | 3.3 | Se 47%, O 35%, Cu 18% |
| 127.9 | Ag | 0.228 | 2.24 | 25.9 | 0.35 | 10.4 | Cu 51%, O 29%, Se 20% |
| 136.3 | Ag | 0.294 | 0.958 | 19.9 | 0.17 | 7.2 | O 49%, Se 40% |
| 140.3 | Ag | 0.169 | 3.17 | 29.8 | 0.47 | 10.2 | Cu 64%, Se 19%, O 17% |
| 142.8 | Ag | 0.351 | 5.44 | 53.9 | 0.43 | 17.9 | O 47%, Se 30%, Cu 23% |
| 146.7 | Ag | 0 | 0.109 | 0.763 | 0.75 | 0.2 | Se 50%, O 42% |
| 147.6 | Ag | 0.0042 | 0.623 | 4.55 | 0.70 | 1.4 | O 54%, Se 34% |
| 153.1 | Ag | 0.268 | 1.82 | 24.8 | 0.28 | 7.3 | Se 39%, O 36%, Cu 26% |
| 159.5 | Ag | 0.0203 | 0.278 | 2.86 | 0.41 | 0.8 | O 51%, Se 28%, Cu 21% |
| 162.2 | Ag | 0.159 | 2.60 | 25.4 | 0.44 | 6.8 | Se 48%, O 45% |
| 170.3 | Ag | 0.547 | 10.4 | 97.8 | 0.47 | 24.0 | Se 54%, O 33% |
| 178.4 | Ag | 0.790 | 0.428 | 38.5 | 0.03 | 8.8 | O 44%, Se 35%, Cu 21% |
| 182.3 | Ag | 0.691 | 4.74 | 64.3 | 0.28 | 14.1 | Se 49%, O 46% |
| 185.6 | Ag | 1.05 | 10.4 | 120 | 0.35 | 25.5 | O 51%, Se 33%, Cu 16% |
| 192.5 | Ag | 0.667 | 1.74 | 42.2 | 0.14 | 8.4 | O 44%, Se 31%, Cu 25% |
| 196.6 | Ag | 3.77 | 7.79 | 224 | 0.12 | 43.4 | O 72%, Se 24%; bends Se₂O₅ groups |
| 205.2 | Ag | 0.115 | 1.73 | 17.3 | 0.43 | 3.1 | O 73%, Se 22% |
| 209.2 | Ag | 0.291 | 1.15 | 21.1 | 0.19 | 3.7 | O 68%, Se 22% |
| 235.8 | Ag | 2.39 | 33.6 | 342 | 0.42 | 49.3 | O 83%; bends Se₂O₅ groups |
| 244.6 | Ag | 0.200 | 13.3 | 102 | 0.64 | 13.8 | O 79%, Se 19%; bends Se₂O₅ groups |
| 253.6 | Ag | 1.35 | 9.54 | 128 | 0.29 | 16.4 | O 72%, Se 23% |
| 259.3 | Ag | 0.702 | 7.10 | 81.3 | 0.36 | 10.1 | O 57%, Se 34% |
| 264.5 | Ag | 0.118 | 9.98 | 75.1 | 0.66 | 9.0 | O 76%, Se 22%; bends Se₂O₅ groups |
| 279.6 | Ag | 2.49 | 10.3 | 184 | 0.20 | 20.3 | O 80%, Se 17%; bends Se₂O₅ groups |
| 285.1 | Ag | 0.179 | 2.30 | 24.1 | 0.40 | 2.6 | O 76%, Se 16%; bends Se₂O₅ groups |
| 290.2 | Ag | 0.0388 | 3.39 | 25.5 | 0.66 | 2.7 | O 74%, Se 23% |
| 293.6 | Ag | 0.699 | 5.38 | 69.1 | 0.30 | 7.1 | O 76%, Se 21%; bends Se₂O₅ groups |
| 310.1 | Ag | 0.0059 | 4.79 | 33.8 | 0.74 | 3.2 | O 69%, Se 16%; bends Se₂O₅ groups |
| 320.4 | Ag | 0.0910 | 2.56 | 22.0 | 0.54 | 2.0 | O 51%, Se 25%, Cu 23% |
| 323.6 | Ag | 0.0236 | 5.94 | 42.7 | 0.72 | 3.8 | O 72%, Se 21%; bends Se₂O₅ groups |
| 332.4 | Ag | 0.124 | 1.21 | 14.1 | 0.35 | 1.2 | O 80%, Se 15% |
| 338.7 | Ag | 2.49 | 8.67 | 173 | 0.18 | 14.3 | O 83% |
| 352.3 | Ag | 0.0618 | 4.18 | 32.0 | 0.64 | 2.5 | O 84% |
| 367.4 | Ag | 0.746 | 1.54 | 44.3 | 0.12 | 3.3 | O 72%, Se 16%; bends SeO₃ groups |
| 396.4 | Ag | 0.0426 | 9.11 | 65.7 | 0.71 | 4.3 | O 80%, Se 20%; bends Se₂O₅ groups |
| 422.2 | Ag | 0.193 | 10.9 | 85.2 | 0.63 | 5.1 | O 84%, Se 15%; bends Se₂O₅ groups |
| 446.7 | Ag | 3.75 | 11.6 | 250 | 0.16 | 14.0 | O 94% |
| 457.5 | Ag | 2.38 | 4.35 | 138 | 0.10 | 7.4 | O 94% |
| 467.9 | Ag | 10.8 | 5.91 | 526 | 0.03 | 27.5 | O 88%; stretches Se–O out of phase |
| 472.4 | Ag | 0.871 | 3.09 | 60.8 | 0.18 | 3.1 | O 92% |
| 488.3 | Ag | 0.658 | 4.10 | 58.3 | 0.27 | 2.9 | O 81%; stretches Cu–O |
| 508.1 | Ag | 0.135 | 1.94 | 19.6 | 0.42 | 0.9 | O 80%, Cu 16%; stretches Cu–O |
| 520.2 | Ag | 1.25 | 17.3 | 178 | 0.41 | 8.1 | O 82% |
| 535.2 | Ag | 0.0021 | 10.3 | 72.1 | 0.75 | 3.1 | O 79% |
| 547.9 | Ag | 17.2 | 4.99 | 810 | 0.02 | 34.3 | O 79%, Se 20%; stretches Se–O |
| 562.9 | Ag | 3.88 | 35.1 | 420 | 0.33 | 17.2 | O 92%; bends SeO₃ groups |
| 574.3 | Ag | 1.13 | 9.89 | 120 | 0.33 | 4.8 | O 86% |
| 587.8 | Ag | 3.49 | 7.92 | 212 | 0.13 | 8.2 | O 85%; stretches Cu–O |
| 682.8 | Ag | 0.252 | 9.73 | 79.5 | 0.58 | 2.5 | O 84%; stretches Se–O out of phase |
| 692.6 | Ag | 0.118 | 9.54 | 72.1 | 0.66 | 2.2 | O 85%; stretches Se–O out of phase |
| 717.7 | Ag | 4.93 | 11.0 | 299 | 0.12 | 8.9 | O 85%; stretches Se–O out of phase |
| 726.8 | Ag | 0.576 | 27.0 | 215 | 0.60 | 6.3 | O 85%; stretches Se–O out of phase |
| 736.4 | Ag | 6.29 | 15.1 | 389 | 0.13 | 11.2 | O 84%, Se 16%; stretches Se–O |
| 749.3 | Ag | 0.965 | 10.7 | 119 | 0.37 | 3.3 | O 86%; stretches Se–O out of phase |
| 768.7 | Ag | 35.9 | 13.4 | 1710 | 0.02 | 46.7 | O 90%; stretches Se–O symmetrically |
| 800.2 | Ag | 34.5 | 17.8 | 1676 | 0.03 | 43.5 | O 89%; stretches Se–O |
| 819.8 | Ag | 17.4 | 69.3 | 1267 | 0.20 | 31.9 | O 86%; stretches Se–O |
| 825.6 | Ag | 78.9 | 65.2 | 4005 | 0.05 | 100.0 | O 87%; stretches Se–O |
| 862.5 | Ag | 0.0067 | 63.2 | 443 | 0.75 | 10.5 | O 86%; stretches Se–O |
| 870.8 | Ag | 0.537 | 45.2 | 340 | 0.66 | 7.9 | O 85%; stretches Se–O |
| 905.6 | Ag | 45.5 | 27.8 | 2243 | 0.04 | 49.8 | O 86%; stretches Se–O |
| 916.6 | Ag | 59.6 | 17.2 | 2802 | 0.02 | 61.3 | O 88%; stretches Se–O |

The Raman tensors are static ones, which hold for a laser well below the crystal's electronic transitions. On its k-mesh, r²SCAN+rVV10 gives 2.01 eV for both the gap and the smallest direct gap. The r²SCAN run for the field gives a gap of 2.02 eV on its own mesh. The laser's 2.33 eV is above every gap calculated here, so the crystal is likely to absorb the light and scatter it resonantly.

These gaps are only a guide to where absorption starts, since semilocal functionals tend to make gaps too small, a k-mesh can miss the band edges, and excitons are left out. The modes' frequencies and symmetries don't depend on the laser, but the strengths are those of scattering far from resonance, and a spectrum measured with this laser may have different ones.

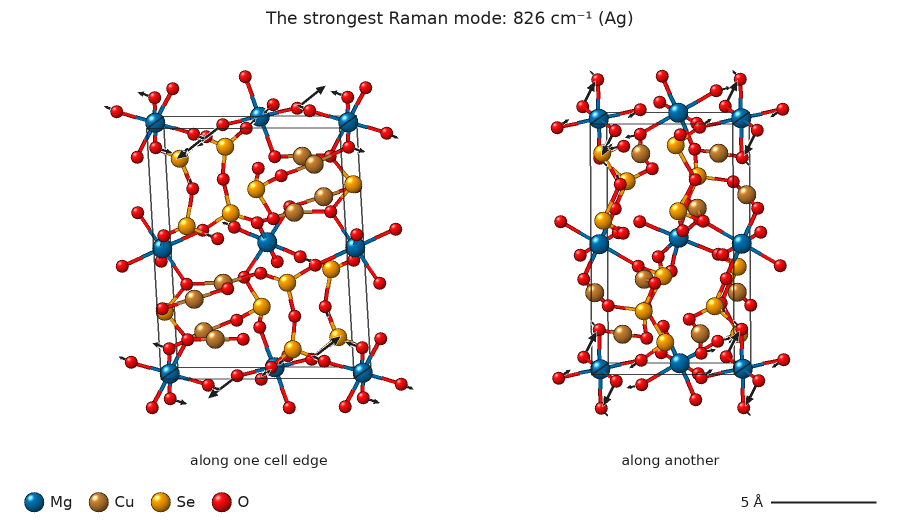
The strongest Raman mode of polymorph S2 of MgCu2Se3O8, at 826 cm⁻¹ (Ag). Its kinetic energy and motion: O 87%; stretches Se–O. The arrows give the atoms' displacements, much enlarged and seen along two edges of the cell. Those under 15% of the largest are left out.

With each line a Lorentzian of 6 cm⁻¹, an assumed width, the spectrum's peaks are as follows, in % of the tallest.

| cm⁻¹ | Height |
| --- | --- |
| 49 | 20.6 |
| 67 | 71.7 |
| 78 | 55.4 |
| 84 | 51.1 |
| 100 | 22.2 |
| 113 | 26.4 |
| 128 | 15.8 |
| 142 | 26.9 |
| 153 | 12.0 |
| 162 | 12.8 |
| 170 | 27.5 |
| 185 | 37.0 |
| 196 | 47.1 |
| 236 | 48.6 |
| 244 | 20.6 |
| 254 | 21.2 |
| 259 | 17.0 |
| 264 | 14.1 |
| 280 | 21.3 |
| 293 | 9.7 |
| 310 | 4.3 |
| 323 | 5.7 |
| 339 | 14.2 |
| 352 | 3.5 |
| 367 | 3.6 |
| 396 | 4.4 |
| 422 | 5.4 |
| 447 | 14.3 |
| 458 | 10.2 |
| 468 | 27.5 |
| 488 | 3.8 |
| 508 | 2.0 |
| 520 | 8.4 |
| 536 | 5.4 |
| 548 | 32.9 |
| 563 | 17.7 |
| 574 | 6.4 |
| 588 | 8.4 |
| 683 | 2.9 |
| 692 | 2.8 |
| 718 | 9.6 |
| 727 | 8.2 |
| 736 | 12.0 |
| 749 | 5.3 |
| 769 | 44.4 |
| 800 | 42.9 |
| 826 | 100.0 |
| 862 | 11.9 |
| 871 | 9.7 |
| 906 | 50.6 |
| 916 | 60.4 |

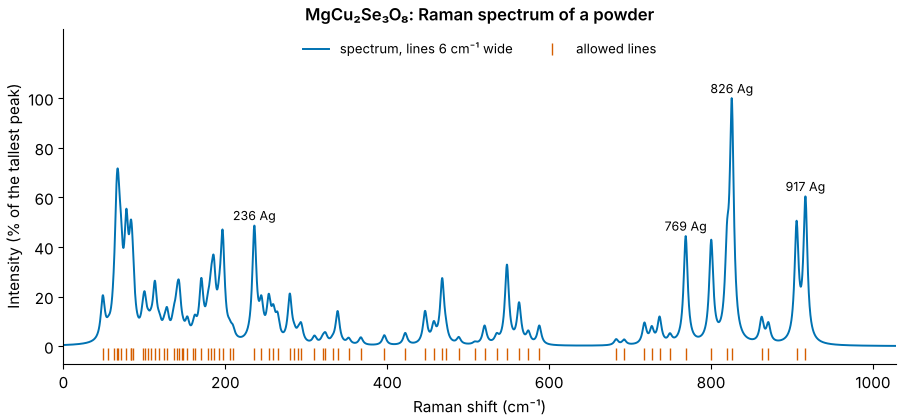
The Stokes Raman spectrum of a powder of polymorph S2 of MgCu2Se3O8, for a laser at 532 nm and 300 K, with resonance left out, with an assumed width of 6 cm⁻¹. The ticks mark every real line that symmetry allows.

## Error bars

The program's estimate of 0.0285 Å² is 0% of the largest slope, 34.8 Å². An area goes as a slope's square, so the strongest lines' areas are within about 1%, and weak lines' less well.

The error bars are numerical, and rounded up. They leave out the functional's own error, which is usually the larger, and all effects of temperature.

```
Our DFT code, r²SCAN, the Raman tensors by third-order perturbation theory: 56 atoms (P-1 at rest), 4×3×2 k-points, 500 eV, 27 s on one NVIDIA H100 GPU
```

## Limits

The polarisability is the static one. Widths are assumed, and overtones and longitudinal lines are left out.
